# The vibrations of ZrTa2In3F23

The nominal charges in ZrTa2In3F23 are Zr +4, Ta +5, In +3 and F -1. These are the harmonic vibrations of its low states, in a learned interatomic potential.

## S1, at 0.0 meV/atom

Harmonic phonons, in a supercell of 116 atoms: the mean frequency is 8.79 THz and the highest 23.01 THz.
This small supercell only interpolates most wave vectors, so imaginary modes in it are weak evidence of instability. They came out at q = (0, 0.5, 0), 1.92i THz (its cell is too large to follow); q = (0, 0.5, 0.5), 1.79i THz (its cell is too large to follow); q = (0.5, 0, 0), 1.06i THz (its cell is too large to follow); q = (0, 0, 0.5), 1.06i THz (its cell is too large to follow).
On the mesh, 1.7% of the modes came out below 0.3i THz. Imaginary modes count as real in what follows.
The zero-point energy is 54.7 meV/atom. The vibrational free energy is 14.2 meV/atom at 300 K and -236.4 at 900 K, with entropies of 3.10 and 6.13 k per atom.

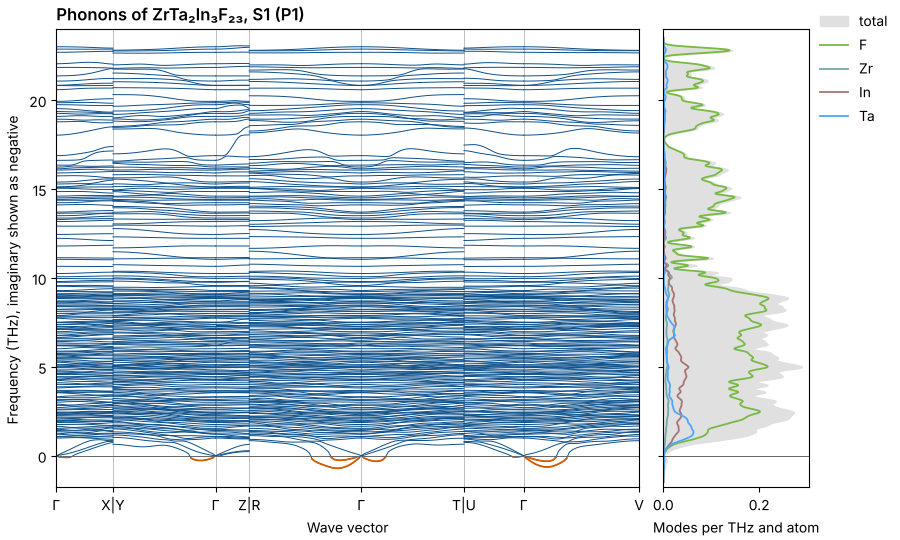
The phonon dispersion of S1, the lowest state, and its density of states by element, from finite displacements in a supercell of 928 atoms in the learned potential, with no splitting of longitudinal and transverse optical modes at Γ. A branch dips to 0.70i THz, but only where it is interpolated: at the wave vectors that the supercell holds, none is imaginary. The search's smaller supercell had given 1.92i THz at q = (0, 0.5, 0), which this one doesn't bear out. The top tenth of the frequency range, which ends near 23.1 THz, is 92% F by kinetic energy, and the lowest 15% of the modes are 60% F and 22% Ta.

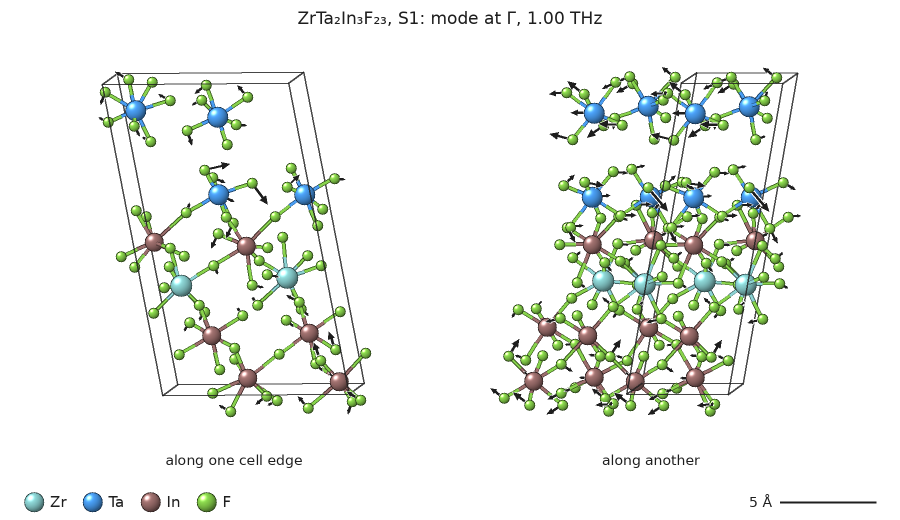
The lowest optical mode at Γ, in S1: 1.00 THz (33 cm⁻¹). By kinetic energy it is 54% F and 37% Ta. The arrows give the atoms' displacements, much enlarged and seen along two edges of the cell. Those under 15% of the largest are left out.

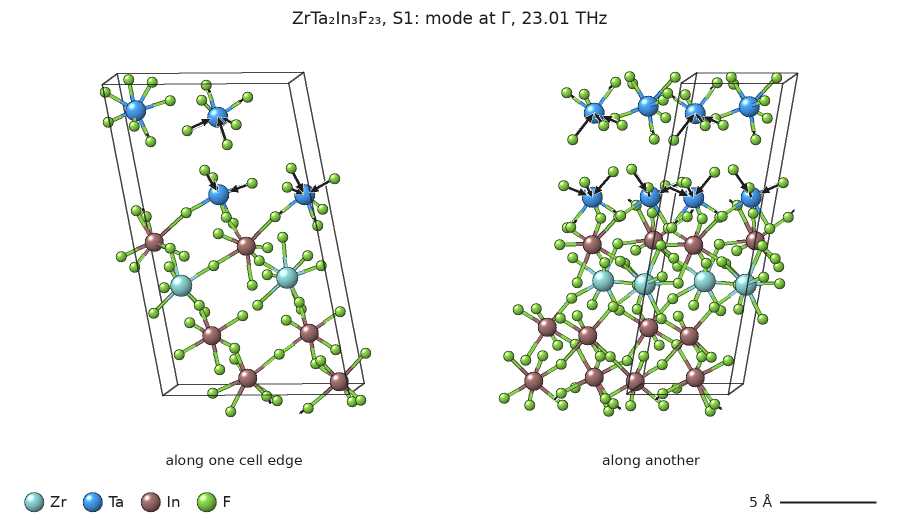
The highest mode at Γ, in S1: 23.01 THz (767 cm⁻¹). By kinetic energy it is 95% F. The arrows give the atoms' displacements, much enlarged and seen along two edges of the cell. Those under 15% of the largest are left out.

## S2, at +1.0 meV/atom

Harmonic phonons, in a supercell of 116 atoms: the mean frequency is 8.79 THz and the highest 23.07 THz.
This small supercell only interpolates most wave vectors, so imaginary modes in it are weak evidence of instability. They came out at q = (0, 0.5, 0), 1.93i THz (its cell is too large to follow); q = (0, 0.5, 0.5), 1.92i THz (its cell is too large to follow); q = (0, 0, 0.5), 1.35i THz (its cell is too large to follow); q = (0.5, 0, 0), 1.18i THz (its cell is too large to follow).
On the mesh, 1.6% of the modes came out below 0.3i THz. Imaginary modes count as real in what follows.
The zero-point energy is 54.7 meV/atom. The vibrational free energy is 14.1 meV/atom at 300 K and -236.9 at 900 K, with entropies of 3.11 and 6.13 k per atom.

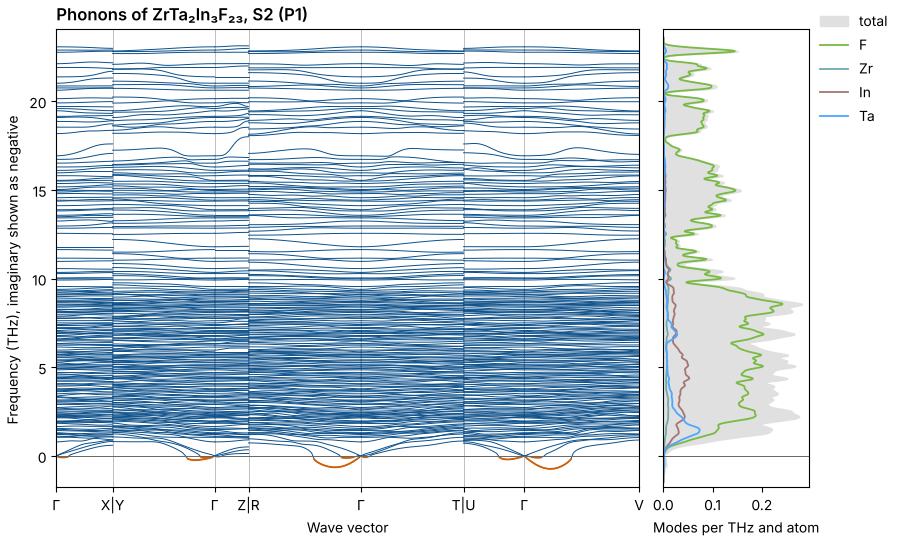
The phonon dispersion of S2, at +1.0 meV/atom, and its density of states by element, from finite displacements in a supercell of 928 atoms in the learned potential, with no splitting of longitudinal and transverse optical modes at Γ. A branch dips to 0.72i THz, but only where it is interpolated: at the wave vectors that the supercell holds, none is imaginary. The search's smaller supercell had given 1.93i THz at q = (0, 0.5, 0), which this one doesn't bear out. The top tenth of the frequency range, which ends near 23.1 THz, is 92% F by kinetic energy, and the lowest 15% of the modes are 60% F, 22% Ta and 15% In.

## S5, at +1.3 meV/atom

Harmonic phonons, in a supercell of 116 atoms: the mean frequency is 8.79 THz and the highest 23.18 THz.
This small supercell only interpolates most wave vectors, so imaginary modes in it are weak evidence of instability. They came out at q = (0, 0.5, 0.5), 2.00i THz (its cell is too large to follow); q = (0, 0.5, 0), 1.87i THz (its cell is too large to follow); q = (0.5, 0, 0), 1.34i THz (its cell is too large to follow); q = (0.5, 0, 0.5), 1.20i THz (its cell is too large to follow).
On the mesh, 1.7% of the modes came out below 0.3i THz. Imaginary modes count as real in what follows.
The zero-point energy is 54.7 meV/atom. The vibrational free energy is 14.1 meV/atom at 300 K and -236.7 at 900 K, with entropies of 3.11 and 6.13 k per atom.

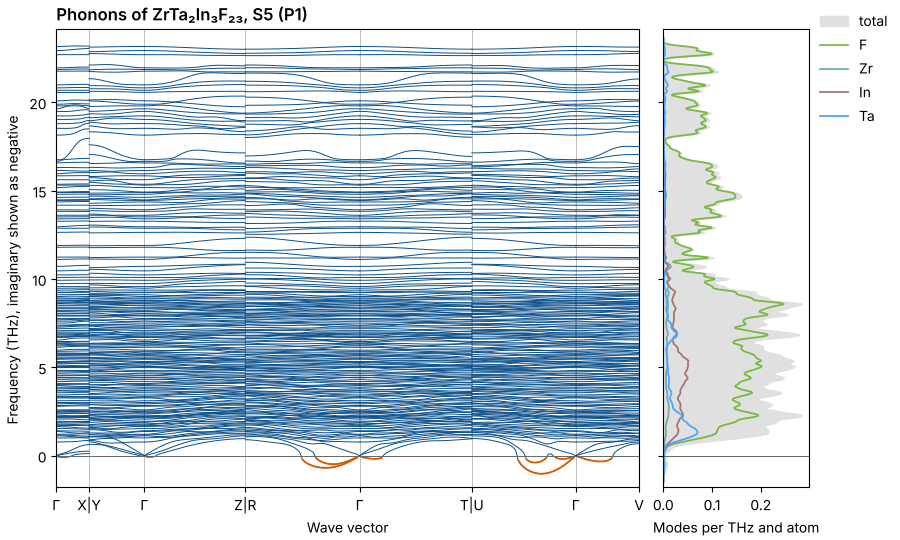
The phonon dispersion of S5, at +1.3 meV/atom, and its density of states by element, from finite displacements in a supercell of 928 atoms in the learned potential, with no splitting of longitudinal and transverse optical modes at Γ. A branch dips to 1.02i THz, but only where it is interpolated: at the wave vectors that the supercell holds, none is imaginary. The search's smaller supercell had given 2.00i THz at q = (0, 0.5, 0.5), which this one doesn't bear out. The top tenth of the frequency range, which ends near 23.2 THz, is 92% F by kinetic energy, and the lowest 15% of the modes are 60% F and 22% Ta.
